# The electronic structure of Hf8GaMo4, state by state (part 2 of 2)

Hf8GaMo4 is treated as an alloy, with no charges. A search with a learned interatomic potential found its low states, of which a few were chosen to stand for the rest. The states were relaxed in DFT (VASP 6.6.1, r²SCAN+rVV10, PAW, a cutoff of 600 eV, no spin-orbit coupling and no U), keeping their symmetry. They were picked by the potential's energies, as the lowest states of the close polymorphs and of some unlike ones, with samples of the orderings, so some low states are left out. The relaxations used a coarser k-mesh than the final energies and bands. A structure is given by its space group, its conventional cell in Å and degrees, and one atom of each site, with its Wyckoff position and fractional coordinates. Wave vectors and meshes refer to the primitive cell that was calculated, which isn't always the one printed. An atom's neighbours are those within 1.2 times the distance of its nearest, with each distance scaled by the two atoms' covalent radii, and any within the sum of those radii.

F2-354, an ordering of polymorph F2, has 52 atoms in the cell that was calculated.
Its relaxation, from the learned potential's structure, with the volume in Å³/atom, the pressure in GPa, the largest force in eV/Å and the energy in meV/atom above the last step's:
19.302 -4.17 2.486 +130.20
19.302 -4.08 2.489 +130.19
19.269 -3.61 2.332 +92.80
19.208 -2.92 2.022 +58.66
19.131 -1.87 1.386 +32.87
19.073 -1.31 1.467 +18.44
19.017 -0.58 0.733 +8.05
18.967 +0.37 1.052 +5.67
18.955 +0.55 1.484 +6.59
18.967 +0.34 1.050 +5.66
18.985 +0.17 0.375 +0.43
18.997 -0.01 0.115 +0.03
18.997 +0.01 0.012 0.00
The relaxation didn't finish. Its last structure:
P1; a 6.728, b 8.708, c 17.184, α 90.1, β 90.0, γ 101.2
Hf 0.689 0.771 0.582
Hf 0.785 0.144 0.608
Hf 0.967 0.868 0.878
Hf 0.661 0.692 0.764
Hf 0.645 0.611 0.960
Hf 0.987 0.946 0.707
Hf 0.718 0.977 0.996
Hf 0.561 0.238 0.918
Hf 0.579 0.310 0.731
Hf 0.948 0.782 0.086
Hf 0.602 0.407 0.555
Hf 0.922 0.699 0.270
Hf 0.903 0.604 0.453
Hf 0.631 0.530 0.150
Hf 0.813 0.236 0.427
Hf 0.540 0.150 0.120
Hf 0.531 0.065 0.299
Hf 0.198 0.775 0.580
Hf 0.288 0.143 0.607
Hf 0.184 0.693 0.764
Hf 0.161 0.610 0.960
Hf 0.271 0.979 0.996
Hf 0.057 0.234 0.919
Hf 0.076 0.312 0.731
Hf 0.328 0.317 0.246
Hf 0.217 0.868 0.398
Hf 0.425 0.692 0.273
Hf 0.400 0.604 0.453
Hf 0.135 0.530 0.150
Hf 0.303 0.235 0.426
Hf 0.033 0.145 0.120
Hf 0.999 0.065 0.300
Ga 0.845 0.377 0.039
Ga 0.869 0.475 0.840
Ga 0.342 0.369 0.040
Ga 0.365 0.464 0.841
Mo 0.894 0.538 0.654
Mo 0.760 0.079 0.808
Mo 0.830 0.316 0.237
Mo 0.714 0.859 0.396
Mo 0.721 0.914 0.185
Mo 0.511 0.993 0.495
Mo 0.624 0.453 0.341
Mo 0.461 0.844 0.881
Mo 0.485 0.938 0.698
Mo 0.374 0.536 0.653
Mo 0.280 0.080 0.809
Mo 0.441 0.764 0.080
Mo 0.101 0.400 0.551
Mo 0.235 0.919 0.188
Mo 0.986 0.992 0.496
Mo 0.104 0.456 0.340
Hf has 10 to 14 neighbours at 2.65–3.56 Å (uncounted ones from 3.29); Ga has 8 or 9 neighbours at 2.84–3.42 Å (uncounted ones from 3.24, among them Ga/Mo); Mo has 8 to 12 neighbours at 2.60–3.38 Å (uncounted ones from 3.19, among them Ga).

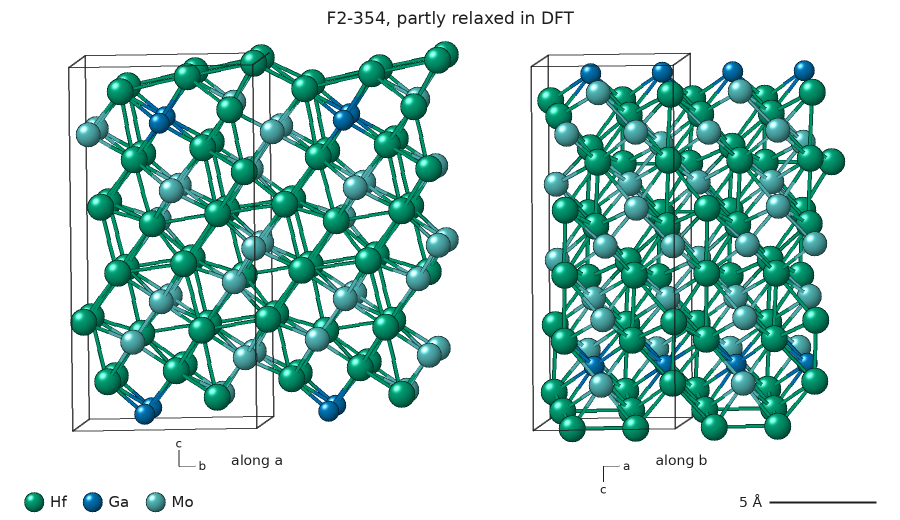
F2-354, partly relaxed in DFT, seen along a (left) and along b (right), with its conventional cell outlined.

Volume 19.00 Å³/atom. Energy +27.5 meV/atom above DFT's lowest, where the learned potential had +33.8 above its own lowest of these.
On the final k-mesh, 5×4×2, the largest force is 0.107 eV/Å.
It is a metal, with 0.815 states per eV and atom at the Fermi level, whose weight in the atoms' spheres is 50% Hf d, 32% Mo d, 7% Hf s, 4% Hf p and 3% Mo p.
The relaxation and the bands in r²SCAN+rVV10 took 27261 s on 60 CPU cores (AMD EPYC), not counting earlier runs of it.
The density of states per eV and atom, smeared by 0.1 eV, against the energy in eV from the Fermi level. An orbital's share counts only what lies in the atoms' spheres. Energies with no states are left out. Columns: total, Hf s, Hf d, Mo d.
-8.0: 0.04 0.02 0.00 0.00
-7.8: 0.10 0.04 0.00 0.00
-7.6: 0.07 0.02 0.00 0.00
-7.4: 0.05 0.02 0.00 0.00
-7.2: 0.01 0.00 0.00 0.00
-7.0: 0.10 0.03 0.00 0.00
-6.8: 0.09 0.05 0.00 0.00
-6.6: 0.06 0.05 0.00 0.00
-6.4: 0.11 0.05 0.01 0.00
-6.2: 0.11 0.08 0.00 0.00
-6.0: 0.12 0.09 0.00 0.00
-5.8: 0.10 0.09 0.00 0.00
-5.6: 0.09 0.10 0.00 0.00
-5.4: 0.11 0.11 0.00 0.00
-5.2: 0.15 0.15 0.00 0.00
-5.0: 0.19 0.18 0.01 0.00
-4.8: 0.17 0.15 0.01 0.00
-4.6: 0.21 0.18 0.01 0.01
-4.4: 0.32 0.27 0.02 0.02
-4.2: 0.34 0.26 0.03 0.03
-4.0: 0.51 0.33 0.05 0.06
-3.8: 0.60 0.33 0.08 0.09
-3.6: 0.62 0.30 0.09 0.09
-3.4: 0.71 0.26 0.11 0.12
-3.2: 0.93 0.25 0.15 0.18
-3.0: 1.01 0.22 0.17 0.20
-2.8: 0.98 0.18 0.18 0.20
-2.6: 0.92 0.16 0.17 0.19
-2.4: 0.87 0.12 0.17 0.19
-2.2: 0.72 0.08 0.15 0.16
-2.0: 0.62 0.05 0.13 0.15
-1.8: 1.00 0.04 0.19 0.32
-1.6: 1.51 0.05 0.30 0.51
-1.4: 1.56 0.05 0.33 0.49
-1.2: 1.41 0.04 0.32 0.41
-1.0: 1.30 0.04 0.31 0.35
-0.8: 1.22 0.04 0.29 0.32
-0.6: 1.11 0.04 0.27 0.26
-0.4: 1.02 0.04 0.26 0.22
-0.2: 0.91 0.04 0.25 0.18
0.0: 0.81 0.03 0.23 0.15
0.2: 0.73 0.03 0.23 0.12
0.4: 0.76 0.03 0.27 0.11
0.6: 0.75 0.03 0.28 0.10
0.8: 0.67 0.03 0.26 0.09
1.0: 0.59 0.03 0.23 0.08
1.2: 0.59 0.03 0.24 0.08
1.4: 0.64 0.04 0.27 0.10
1.6: 0.66 0.04 0.27 0.11
1.8: 0.75 0.05 0.31 0.14
2.0: 0.83 0.05 0.34 0.17
2.2: 0.91 0.05 0.35 0.22
2.4: 1.00 0.05 0.35 0.29
2.6: 1.01 0.05 0.33 0.34

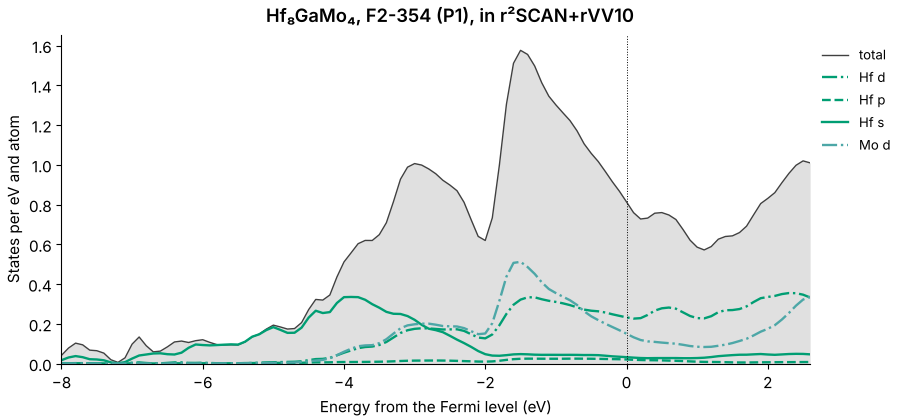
Density of states of F2-354, smeared by 0.1 eV. It is a metal. No bands along a path were calculated for this cell of 52 atoms.

F2-41, an ordering of polymorph F2, has 52 atoms in the cell that was calculated.
Its relaxation, from the learned potential's structure, with the volume in Å³/atom, the pressure in GPa, the largest force in eV/Å and the energy in meV/atom above the last step's:
19.302 -4.19 2.806 +153.27
19.265 -3.75 2.619 +107.23
19.229 -2.90 2.223 +64.94
19.205 -2.42 1.855 +47.78
19.160 -1.80 1.460 +26.15
19.121 -1.19 1.126 +14.88
19.121 -1.19 1.125 +14.87
19.004 +0.19 0.445 +0.78
19.005 +0.18 0.244 +0.25
19.031 -0.08 0.037 +0.01
19.021 +0.12 0.016 +0.01
19.031 +0.06 0.008 0.00
The relaxation didn't finish. Its last structure:
P1; a 6.604, b 8.759, c 17.422, α 89.9, β 90.0, γ 79.1
Hf 0.701 0.207 0.432
Hf 0.787 0.843 0.388
Hf 0.948 0.177 0.127
Hf 0.654 0.387 0.023
Hf 0.969 0.096 0.299
Hf 0.878 0.468 0.350
Hf 0.749 0.005 0.002
Hf 0.861 0.547 0.151
Hf 0.771 0.904 0.183
Hf 0.721 0.127 0.603
Hf 0.925 0.302 0.729
Hf 0.891 0.404 0.547
Hf 0.632 0.469 0.849
Hf 0.803 0.764 0.576
Hf 0.541 0.837 0.880
Hf 0.519 0.922 0.706
Hf 0.197 0.202 0.432
Hf 0.292 0.843 0.388
Hf 0.463 0.178 0.127
Hf 0.153 0.387 0.023
Hf 0.485 0.097 0.300
Hf 0.388 0.468 0.350
Hf 0.249 0.005 0.002
Hf 0.366 0.547 0.150
Hf 0.276 0.907 0.181
Hf 0.214 0.129 0.602
Hf 0.423 0.303 0.729
Hf 0.406 0.401 0.547
Hf 0.133 0.468 0.849
Hf 0.315 0.764 0.576
Hf 0.041 0.838 0.881
Hf 0.019 0.920 0.706
Ga 0.577 0.688 0.272
Ga 0.167 0.332 0.236
Ga 0.077 0.700 0.270
Ga 0.098 0.614 0.465
Mo 0.843 0.629 0.966
Mo 0.667 0.332 0.235
Mo 0.560 0.761 0.066
Mo 0.945 0.218 0.912
Mo 0.831 0.677 0.763
Mo 0.596 0.609 0.461
Mo 0.728 0.087 0.817
Mo 0.503 0.988 0.498
Mo 0.613 0.548 0.665
Mo 0.343 0.629 0.966
Mo 0.060 0.761 0.067
Mo 0.446 0.218 0.912
Mo 0.330 0.677 0.763
Mo 0.228 0.087 0.817
Mo 0.005 0.979 0.496
Mo 0.113 0.547 0.664
Hf has 12 to 14 neighbours at 2.73–3.60 Å (uncounted ones from 3.44); Ga has 8 or 9 neighbours at 2.83–3.19 Å (uncounted ones from 3.22, among them Ga); Mo has 8 to 10 neighbours at 2.59–3.33 Å (uncounted ones from 3.13, among them Ga).

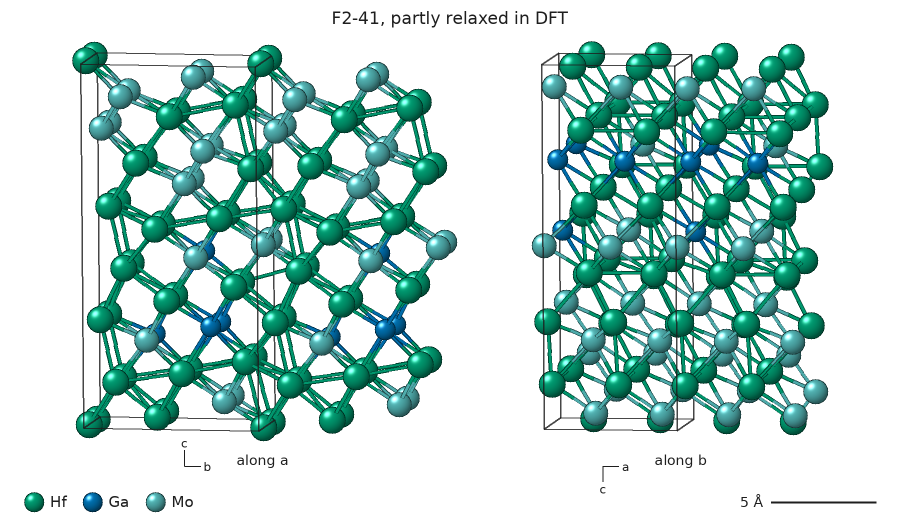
F2-41, partly relaxed in DFT, seen along a (left) and along b (right), with its conventional cell outlined.

Volume 19.03 Å³/atom. Energy +19.0 meV/atom above DFT's lowest, where the learned potential had +21.7 above its own lowest of these.
On the final k-mesh, 5×4×2, the largest force is 0.082 eV/Å.
It is a metal, with 0.880 states per eV and atom at the Fermi level, whose weight in the atoms' spheres is 52% Hf d, 32% Mo d, 6% Hf s and 4% Hf p.
The relaxation and the bands in r²SCAN+rVV10 took 29467 s on 60 CPU cores (AMD EPYC), not counting earlier runs of it.
The density of states per eV and atom, smeared by 0.1 eV, against the energy in eV from the Fermi level. An orbital's share counts only what lies in the atoms' spheres. Energies with no states are left out. Columns: total, Hf s, Hf d, Mo d, Ga s.
-7.8: 0.04 0.02 0.00 0.00 0.01
-7.6: 0.16 0.06 0.00 0.00 0.05
-7.4: 0.14 0.04 0.00 0.00 0.05
-7.2: 0.04 0.01 0.00 0.00 0.01
-7.0: 0.04 0.01 0.00 0.00 0.01
-6.8: 0.07 0.04 0.00 0.00 0.02
-6.6: 0.09 0.05 0.00 0.00 0.02
-6.4: 0.05 0.04 0.00 0.00 0.01
-6.2: 0.08 0.06 0.00 0.00 0.01
-6.0: 0.10 0.09 0.00 0.00 0.01
-5.8: 0.09 0.08 0.00 0.00 0.00
-5.6: 0.09 0.09 0.00 0.00 0.00
-5.4: 0.16 0.15 0.00 0.00 0.01
-5.2: 0.16 0.15 0.01 0.00 0.00
-5.0: 0.18 0.17 0.01 0.00 0.00
-4.8: 0.19 0.17 0.01 0.01 0.00
-4.6: 0.26 0.22 0.02 0.01 0.00
-4.4: 0.29 0.23 0.02 0.02 0.00
-4.2: 0.39 0.27 0.03 0.04 0.00
-4.0: 0.54 0.32 0.06 0.08 0.00
-3.8: 0.57 0.29 0.07 0.09 0.00
-3.6: 0.61 0.28 0.08 0.10 0.00
-3.4: 0.78 0.28 0.11 0.14 0.00
-3.2: 0.87 0.24 0.13 0.17 0.00
-3.0: 0.94 0.21 0.16 0.19 0.00
-2.8: 0.99 0.19 0.17 0.21 0.00
-2.6: 0.95 0.15 0.17 0.21 0.00
-2.4: 0.79 0.11 0.15 0.17 0.00
-2.2: 0.69 0.08 0.14 0.16 0.00
-2.0: 0.83 0.06 0.16 0.24 0.00
-1.8: 1.19 0.05 0.21 0.41 0.00
-1.6: 1.33 0.05 0.25 0.45 0.00
-1.4: 1.38 0.05 0.30 0.42 0.00
-1.2: 1.26 0.04 0.30 0.34 0.00
-1.0: 1.18 0.04 0.29 0.29 0.00
-0.8: 1.21 0.05 0.31 0.28 0.00
-0.6: 1.21 0.04 0.31 0.29 0.00
-0.4: 1.12 0.04 0.29 0.25 0.00
-0.2: 0.98 0.04 0.27 0.20 0.00
0.0: 0.89 0.03 0.26 0.16 0.00
0.2: 0.77 0.03 0.24 0.13 0.00
0.4: 0.65 0.02 0.21 0.11 0.00
0.6: 0.62 0.03 0.21 0.08 0.00
0.8: 0.61 0.03 0.22 0.08 0.00
1.0: 0.59 0.03 0.23 0.07 0.00
1.2: 0.61 0.03 0.25 0.08 0.00
1.4: 0.70 0.04 0.30 0.09 0.01
1.6: 0.74 0.04 0.32 0.11 0.01
1.8: 0.79 0.04 0.34 0.14 0.01
2.0: 0.88 0.05 0.35 0.19 0.01
2.2: 0.95 0.04 0.36 0.24 0.01
2.4: 0.96 0.04 0.35 0.27 0.01
2.6: 0.97 0.04 0.34 0.29 0.01

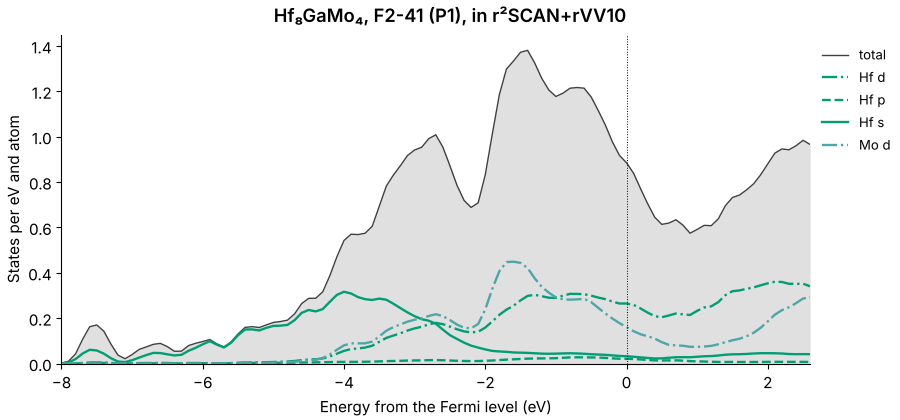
Density of states of F2-41, smeared by 0.1 eV. It is a metal. No bands along a path were calculated for this cell of 52 atoms.

F2-492, an ordering of polymorph F2, has 52 atoms in the cell that was calculated.
Relaxed:
P1; a 6.660, b 8.800, c 17.169, α 90.3, β 90.0, γ 100.9
Hf 0.791 0.144 0.621
Hf 0.682 0.693 0.772
Hf 0.653 0.612 0.954
Hf 0.888 0.526 0.645
Hf 0.747 0.988 0.999
Hf 0.570 0.253 0.928
Hf 0.595 0.321 0.745
Hf 0.780 0.065 0.806
Hf 0.588 0.357 0.525
Hf 0.926 0.696 0.283
Hf 0.906 0.617 0.460
Hf 0.731 0.914 0.181
Hf 0.642 0.539 0.149
Hf 0.503 0.994 0.491
Hf 0.556 0.185 0.115
Hf 0.521 0.070 0.311
Hf 0.206 0.786 0.591
Hf 0.276 0.147 0.622
Hf 0.169 0.700 0.771
Hf 0.154 0.616 0.957
Hf 0.374 0.520 0.648
Hf 0.247 0.990 0.999
Hf 0.059 0.250 0.932
Hf 0.253 0.072 0.804
Hf 0.332 0.327 0.243
Hf 0.422 0.693 0.281
Hf 0.405 0.619 0.461
Hf 0.228 0.916 0.181
Hf 0.129 0.539 0.149
Hf 0.991 0.990 0.493
Hf 0.038 0.185 0.115
Hf 0.013 0.073 0.313
Ga 0.938 0.756 0.066
Ga 0.461 0.857 0.880
Ga 0.342 0.454 0.840
Ga 0.439 0.750 0.073
Mo 0.689 0.780 0.590
Mo 0.850 0.401 0.038
Mo 0.964 0.844 0.887
Mo 0.970 0.913 0.689
Mo 0.886 0.461 0.842
Mo 0.833 0.327 0.241
Mo 0.710 0.843 0.384
Mo 0.817 0.239 0.422
Mo 0.620 0.446 0.351
Mo 0.352 0.403 0.038
Mo 0.487 0.917 0.694
Mo 0.056 0.311 0.736
Mo 0.091 0.363 0.528
Mo 0.212 0.845 0.387
Mo 0.300 0.243 0.420
Mo 0.107 0.450 0.349
Hf has 10 to 14 neighbours at 2.67–3.53 Å (uncounted ones from 3.32); Ga has 8 or 9 neighbours at 2.73–3.11 Å (uncounted ones from 3.17); Mo has 8 to 12 neighbours at 2.63–3.34 Å (uncounted ones from 3.05).
Volume 19.00 Å³/atom. Energy +39.4 meV/atom above DFT's lowest, where the learned potential had +40.1 above its own lowest of these.
On the final k-mesh, 5×4×2, the largest force is 0.052 eV/Å.
It is a metal, with 0.955 states per eV and atom at the Fermi level, whose weight in the atoms' spheres is 52% Hf d, 32% Mo d, 6% Hf s and 4% Hf p.
The relaxation and the bands in r²SCAN+rVV10 took 33985 s on 16 CPU cores (AMD EPYC), not counting earlier runs of it.

F3-1, one ordering of polymorph F3, has 52 atoms in the cell that was calculated.
Its relaxation, from the learned potential's structure, with the volume in Å³/atom, the pressure in GPa, the largest force in eV/Å and the energy in meV/atom above the last step's:
19.509 -2.15 0.170 +4.92
19.378 -1.08 0.146 +1.20
19.260 -0.13 0.230 +0.92
19.133 +0.84 0.138 +0.83
19.242 -0.02 0.082 +0.11
19.242 -0.04 0.082 +0.11
19.244 0.00 0.250 +1.14
19.240 +0.02 0.083 +0.09
19.240 +0.02 0.025 0.00
The relaxation didn't finish. Its last structure:
P1; a 5.314, b 9.171, c 10.542, α 90.1, β 103.2, γ 90.0
Hf 0.623 0.003 0.261
Hf 0.118 0.172 0.256
Hf 0.374 0.002 0.737
Hf 0.433 0.333 0.855
Hf 0.722 0.371 0.421
Hf 0.565 0.334 0.144
Hf 0.881 0.171 0.743
Hf 0.276 0.371 0.578
Hf 0.123 0.503 0.262
Hf 0.619 0.672 0.257
Hf 0.875 0.502 0.737
Hf 0.933 0.833 0.854
Hf 0.220 0.870 0.420
Hf 0.065 0.834 0.144
Hf 0.381 0.671 0.743
Hf 0.774 0.872 0.577
Ga 0.999 0.114 0.499
Ga 0.499 0.614 0.500
Mo 0.247 0.086 0.999
Mo 0.999 0.338 0.000
Mo 0.750 0.086 0.000
Mo 0.500 0.129 0.500
Mo 0.748 0.586 0.999
Mo 0.499 0.838 0.999
Mo 0.251 0.586 0.000
Mo 0.000 0.629 0.501
Hf has 11 to 14 neighbours at 2.73–3.53 Å (uncounted ones from 3.52); Ga has 10 neighbours at 2.66–3.01 Å; Mo has 10 or 12 neighbours at 2.64–3.12 Å.

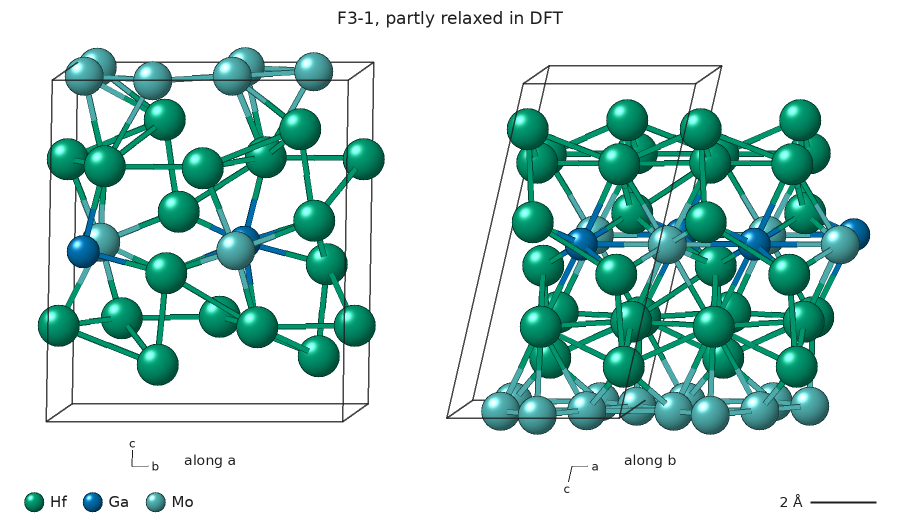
F3-1, partly relaxed in DFT, seen along a (left) and along b (right), with its conventional cell outlined.

Volume 19.24 Å³/atom. Energy 0.0 meV/atom above DFT's lowest, where the learned potential had +2.0 above its own lowest of these.
On the final k-mesh, 4×4×3, the largest force is 0.097 eV/Å.
It is a metal, with 0.859 states per eV and atom at the Fermi level, whose weight in the atoms' spheres is 55% Hf d, 25% Mo d, 9% Hf s, 4% Mo p and 4% Hf p.
The relaxation and the bands in r²SCAN+rVV10 took 31126 s on 16 CPU cores (Intel(R) Xeon(R) Processor), not counting earlier runs of it.
The bands nearest the Fermi level, in eV from it:
Γ: -0.50 -0.46 -0.40 -0.39 -0.33 -0.25 -0.22 -0.10 0.19 0.31 0.42 0.53 0.62 0.63 0.78 0.98
X: -0.57 -0.47 -0.45 -0.36 -0.22 -0.16 -0.09 -0.05 0.27 0.30 0.46 0.56 0.64 0.66 0.76 1.07
Y: -0.44 -0.35 -0.35 -0.21 -0.21 -0.20 -0.20 0.01 0.01 0.33 0.33 0.62 0.62 0.80 0.80 1.00
Z: -0.64 -0.40 -0.39 -0.24 -0.23 -0.22 -0.22 -0.12 -0.12 0.14 0.14 0.58 0.58 0.76 0.78 0.98
R_2: -0.74 -0.58 -0.57 -0.49 -0.49 -0.13 -0.13 -0.08 -0.06 0.04 0.06 0.34 0.38 0.60 0.60 0.75
T_2: -0.73 -0.64 -0.64 -0.45 -0.44 -0.23 -0.21 -0.04 -0.02 0.01 0.01 0.22 0.25 0.57 0.58 0.98
U_2: -0.59 -0.49 -0.49 -0.35 -0.34 -0.25 -0.25 0.02 0.02 0.29 0.30 0.36 0.37 0.68 0.69 1.01
V_2: -0.48 -0.24 -0.24 -0.21 -0.21 -0.02 -0.02 0.01 0.01 0.48 0.48 0.57 0.58 0.95 0.97 0.99
0.2 of the way from Γ to X: -0.52 -0.47 -0.37 -0.34 -0.32 -0.24 -0.23 -0.10 0.16 0.31 0.43 0.54 0.62 0.63 0.78 0.99
0.4 of the way from Γ to X: -0.52 -0.50 -0.34 -0.30 -0.28 -0.23 -0.19 -0.08 0.12 0.30 0.45 0.56 0.62 0.64 0.76 1.02
0.6 of the way from Γ to X: -0.53 -0.51 -0.34 -0.34 -0.25 -0.17 -0.16 -0.06 0.15 0.30 0.46 0.58 0.63 0.65 0.74 1.04
0.8 of the way from Γ to X: -0.55 -0.49 -0.39 -0.36 -0.23 -0.17 -0.10 -0.05 0.23 0.30 0.46 0.57 0.64 0.66 0.75 1.06
0.2 of the way from Y to Γ: -0.40 -0.33 -0.31 -0.28 -0.27 -0.16 -0.15 -0.12 0.17 0.20 0.43 0.61 0.61 0.70 0.85 0.95
0.4 of the way from Y to Γ: -0.48 -0.36 -0.35 -0.32 -0.23 -0.22 -0.13 -0.01 0.06 0.33 0.49 0.50 0.57 0.59 0.88 0.89
0.6 of the way from Y to Γ: -0.46 -0.41 -0.39 -0.34 -0.26 -0.22 -0.13 -0.11 0.18 0.31 0.45 0.52 0.53 0.57 0.83 0.93
0.8 of the way from Y to Γ: -0.46 -0.45 -0.40 -0.35 -0.34 -0.26 -0.22 -0.10 0.21 0.29 0.44 0.54 0.58 0.59 0.79 0.97
0.2 of the way from Γ to Z: -0.53 -0.44 -0.40 -0.33 -0.31 -0.25 -0.22 -0.11 0.21 0.26 0.34 0.49 0.52 0.58 0.83 0.91
0.4 of the way from Γ to Z: -0.49 -0.48 -0.31 -0.31 -0.23 -0.21 -0.10 -0.08 0.09 0.16 0.29 0.31 0.58 0.65 0.79 0.80
0.6 of the way from Γ to Z: -0.50 -0.37 -0.29 -0.24 -0.21 -0.20 -0.17 -0.06 0.08 0.22 0.27 0.43 0.56 0.59 0.80 0.82
0.8 of the way from Γ to Z: -0.43 -0.40 -0.34 -0.28 -0.25 -0.17 -0.12 -0.10 0.06 0.10 0.27 0.47 0.59 0.67 0.71 0.91
0.2 of the way from R_2 to Γ: -0.70 -0.49 -0.47 -0.42 -0.25 -0.17 -0.13 -0.04 -0.03 0.05 0.12 0.27 0.29 0.65 0.66 0.81
0.4 of the way from R_2 to Γ: -0.54 -0.47 -0.36 -0.27 -0.26 -0.24 -0.15 -0.02 0.04 0.11 0.18 0.21 0.58 0.60 0.71 0.87
0.6 of the way from R_2 to Γ: -0.52 -0.42 -0.33 -0.29 -0.26 -0.14 -0.13 -0.02 0.05 0.14 0.18 0.30 0.49 0.70 0.75 0.91
0.8 of the way from R_2 to Γ: -0.46 -0.43 -0.39 -0.30 -0.30 -0.23 -0.17 -0.10 0.13 0.25 0.32 0.48 0.50 0.59 0.83 0.91
0.2 of the way from Γ to T_2: -0.48 -0.43 -0.39 -0.34 -0.31 -0.23 -0.21 -0.10 0.23 0.24 0.32 0.49 0.52 0.57 0.83 0.90
0.4 of the way from Γ to T_2: -0.48 -0.47 -0.36 -0.33 -0.23 -0.16 -0.11 -0.02 -0.01 0.13 0.26 0.33 0.55 0.65 0.77 0.80
0.6 of the way from Γ to T_2: -0.53 -0.46 -0.46 -0.34 -0.28 -0.22 -0.14 -0.05 0.01 0.06 0.16 0.32 0.57 0.61 0.77 0.89
0.8 of the way from Γ to T_2: -0.63 -0.57 -0.47 -0.46 -0.34 -0.16 -0.14 -0.10 -0.09 0.01 0.04 0.25 0.35 0.61 0.64 0.95
0.2 of the way from U_2 to Γ: -0.42 -0.41 -0.35 -0.34 -0.30 -0.27 -0.12 -0.04 0.06 0.16 0.22 0.45 0.52 0.62 0.66 0.96
0.4 of the way from U_2 to Γ: -0.43 -0.40 -0.32 -0.28 -0.23 -0.20 -0.17 -0.07 -0.01 0.21 0.27 0.44 0.55 0.58 0.78 0.85
0.6 of the way from U_2 to Γ: -0.51 -0.48 -0.35 -0.33 -0.25 -0.17 -0.06 -0.05 0.11 0.14 0.20 0.30 0.48 0.71 0.76 0.94
0.8 of the way from U_2 to Γ: -0.55 -0.46 -0.40 -0.30 -0.29 -0.23 -0.17 -0.10 0.11 0.30 0.32 0.48 0.49 0.60 0.82 0.92
0.2 of the way from Γ to V_2: -0.46 -0.43 -0.37 -0.33 -0.30 -0.25 -0.23 -0.10 0.19 0.29 0.44 0.55 0.58 0.60 0.79 0.98
0.4 of the way from Γ to V_2: -0.46 -0.35 -0.35 -0.30 -0.24 -0.23 -0.09 -0.07 0.22 0.26 0.46 0.49 0.58 0.59 0.81 0.96
0.6 of the way from Γ to V_2: -0.45 -0.39 -0.38 -0.21 -0.20 -0.19 -0.09 0.11 0.11 0.33 0.50 0.50 0.61 0.61 0.86 0.95
0.8 of the way from Γ to V_2: -0.43 -0.36 -0.27 -0.20 -0.15 -0.14 -0.09 0.03 0.17 0.31 0.52 0.59 0.61 0.78 0.94 0.96
The density of states per eV and atom, smeared by 0.1 eV, against the energy in eV from the Fermi level. An orbital's share counts only what lies in the atoms' spheres. Energies with no states are left out. Columns: total, Ga s, Mo d, Hf s, Hf d.
-8.0: 0.11 0.04 0.00 0.05 0.00
-7.8: 0.05 0.02 0.00 0.02 0.00
-7.6: 0.13 0.05 0.00 0.04 0.00
-7.4: 0.16 0.06 0.00 0.04 0.01
-7.2: 0.15 0.06 0.00 0.04 0.01
-7.0: 0.03 0.01 0.00 0.01 0.00
-6.6: 0.01 0.00 0.00 0.01 0.00
-6.4: 0.04 0.00 0.00 0.04 0.00
-6.2: 0.04 0.00 0.00 0.04 0.00
-6.0: 0.06 0.00 0.00 0.05 0.00
-5.8: 0.08 0.00 0.00 0.07 0.00
-5.6: 0.06 0.00 0.00 0.04 0.00
-5.4: 0.09 0.00 0.00 0.08 0.00
-5.2: 0.22 0.01 0.00 0.19 0.01
-5.0: 0.25 0.01 0.01 0.22 0.01
-4.8: 0.30 0.01 0.01 0.25 0.02
-4.6: 0.24 0.00 0.02 0.17 0.01
-4.4: 0.28 0.00 0.04 0.17 0.01
-4.2: 0.36 0.00 0.04 0.21 0.02
-4.0: 0.58 0.00 0.09 0.31 0.05
-3.8: 0.64 0.00 0.12 0.30 0.06
-3.6: 0.89 0.00 0.20 0.35 0.10
-3.4: 0.90 0.00 0.20 0.32 0.12
-3.2: 0.82 0.00 0.19 0.26 0.11
-3.0: 0.60 0.00 0.14 0.16 0.08
-2.8: 0.72 0.00 0.19 0.14 0.10
-2.6: 0.67 0.00 0.19 0.09 0.09
-2.4: 0.70 0.00 0.20 0.06 0.11
-2.2: 0.72 0.00 0.20 0.05 0.12
-2.0: 0.95 0.00 0.29 0.05 0.16
-1.8: 1.09 0.00 0.36 0.05 0.18
-1.6: 1.09 0.00 0.36 0.05 0.18
-1.4: 1.37 0.00 0.39 0.06 0.28
-1.2: 1.60 0.00 0.39 0.07 0.36
-1.0: 1.37 0.00 0.31 0.07 0.33
-0.8: 1.18 0.00 0.24 0.06 0.31
-0.6: 1.17 0.00 0.20 0.06 0.34
-0.4: 1.22 0.00 0.18 0.06 0.38
-0.2: 1.18 0.00 0.16 0.06 0.36
0.0: 0.86 0.00 0.13 0.04 0.27
0.2: 0.64 0.00 0.10 0.03 0.20
0.4: 0.64 0.00 0.11 0.03 0.20
0.6: 0.67 0.00 0.12 0.03 0.22
0.8: 0.62 0.00 0.10 0.03 0.22
1.0: 0.77 0.00 0.12 0.03 0.29
1.2: 0.86 0.00 0.15 0.03 0.33
1.4: 0.88 0.00 0.19 0.03 0.32
1.6: 0.97 0.00 0.26 0.03 0.33
1.8: 1.09 0.00 0.32 0.03 0.37
2.0: 0.87 0.00 0.26 0.03 0.29
2.2: 0.74 0.00 0.24 0.02 0.24
2.4: 0.70 0.00 0.25 0.01 0.22
2.6: 0.76 0.00 0.25 0.02 0.27
2.8: 0.73 0.00 0.21 0.02 0.29
3.0: 0.81 0.00 0.23 0.03 0.33
3.2: 0.73 0.00 0.20 0.02 0.31
3.4: 0.82 0.00 0.20 0.03 0.37
3.6: 0.78 0.00 0.17 0.03 0.37
3.8: 0.82 0.00 0.18 0.03 0.40
4.0: 0.88 0.00 0.18 0.04 0.44
4.2: 0.79 0.00 0.16 0.04 0.40
4.4: 0.65 0.00 0.13 0.04 0.34
4.6: 0.80 0.00 0.14 0.04 0.43
4.8: 0.91 0.00 0.17 0.05 0.50
5.0: 0.95 0.01 0.16 0.05 0.54
5.2: 0.90 0.01 0.15 0.06 0.52

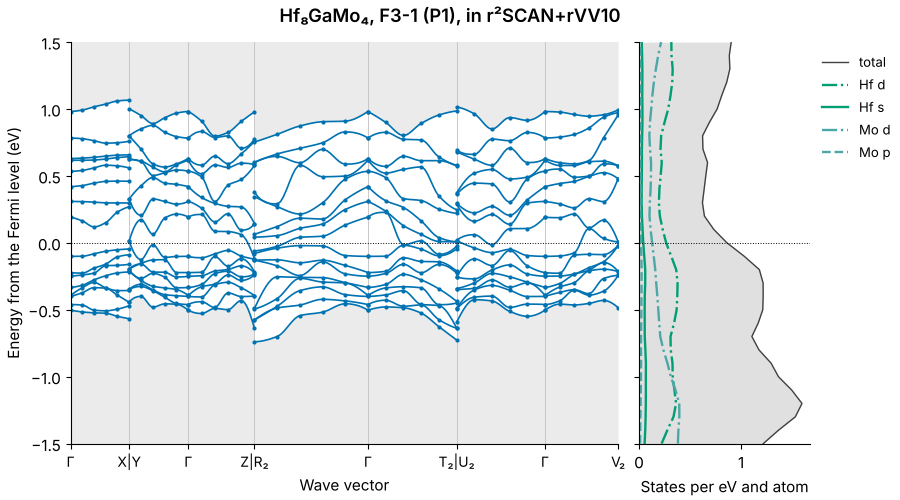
Bands and density of states of F3-1, in its cell of 52 atoms. It is a metal. Dots are calculated levels and lines join them in order of energy; only 16 bands round the Fermi level were kept, and any others lie in the grey areas.

S5, an ordered state, has 39 atoms in the cell that was calculated.
Its relaxation, from the learned potential's structure, with the volume in Å³/atom, the pressure in GPa, the largest force in eV/Å and the energy in meV/atom above the last step's:
19.461 -2.45 0.442 +3.95
19.109 +0.10 0.105 +0.35
19.103 +0.28 0.102 +0.33
19.133 +0.02 0.047 +0.10
19.140 -0.04 0.051 +0.07
19.141 +0.03 0.040 0.00
The relaxation didn't finish. Its last structure:
P1; a 5.299, b 5.300, c 30.663, α 87.2, β 87.3, γ 60.2
Hf 0.960 0.621 0.913
Hf 0.636 0.268 0.913
Hf 0.489 0.651 0.755
Hf 0.834 0.983 0.717
Hf 0.307 0.954 0.861
Hf 0.292 0.937 0.952
Hf 0.164 0.300 0.755
Hf 0.816 0.965 0.808
Hf 0.538 0.671 0.580
Hf 0.201 0.338 0.581
Hf 0.592 0.156 0.421
Hf 0.935 0.488 0.382
Hf 0.838 0.016 0.527
Hf 0.865 0.997 0.620
Hf 0.252 0.819 0.418
Hf 0.837 0.548 0.475
Hf 0.615 0.192 0.244
Hf 0.287 0.854 0.243
Hf 0.939 0.574 0.091
Hf 0.277 0.915 0.055
Hf 0.948 0.539 0.198
Hf 0.945 0.513 0.285
Hf 0.602 0.247 0.075
Hf 0.950 0.051 0.152
Ga 0.311 0.460 0.834
Ga 0.812 0.460 0.834
Ga 0.351 0.518 0.501
Mo 0.350 0.990 0.668
Mo 0.280 0.430 0.999
Mo 0.786 0.429 0.999
Mo 0.436 0.506 0.333
Mo 0.847 0.492 0.668
Mo 0.348 0.489 0.668
Mo 0.322 0.032 0.498
Mo 0.786 0.923 0.999
Mo 0.935 0.004 0.333
Mo 0.438 0.003 0.333
Mo 0.446 0.557 0.152
Mo 0.446 0.049 0.152
Hf has 11 to 16 neighbours at 2.62–3.64 Å (uncounted ones from 3.50); Ga has 10 neighbours at 2.64–3.01 Å; Mo has 10 or 12 neighbours at 2.61–3.26 Å (uncounted ones from 3.30).

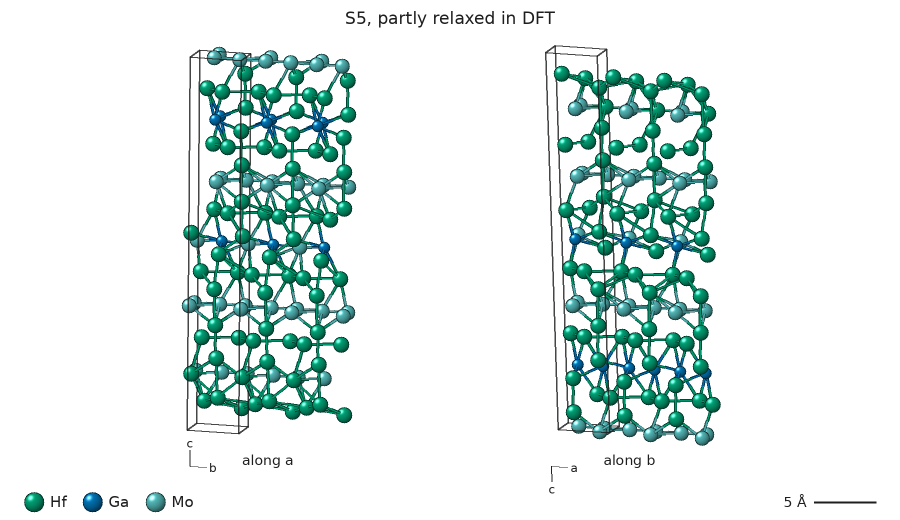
S5, partly relaxed in DFT, seen along a (left) and along b (right), with its conventional cell outlined.

Volume 19.14 Å³/atom. Energy +1.4 meV/atom above DFT's lowest, where the learned potential had +4.2 above its own lowest of these.
On the final k-mesh, 7×7×1, the largest force is 0.108 eV/Å.
It is a metal, with 0.916 states per eV and atom at the Fermi level, whose weight in the atoms' spheres is 54% Hf d, 26% Mo d, 8% Hf s, 4% Mo p and 4% Hf p.
The relaxation and the bands in r²SCAN+rVV10 took 23886 s on 60 CPU cores (AMD EPYC), not counting earlier runs of it.
The density of states per eV and atom, smeared by 0.1 eV, against the energy in eV from the Fermi level. An orbital's share counts only what lies in the atoms' spheres. Energies with no states are left out. Columns: total, Mo d, Hf s, Hf d.
-8.0: 0.07 0.00 0.02 0.00
-7.8: 0.03 0.00 0.01 0.00
-7.6: 0.06 0.00 0.02 0.00
-7.4: 0.08 0.00 0.02 0.00
-7.2: 0.07 0.00 0.02 0.00
-7.0: 0.03 0.00 0.01 0.00
-6.8: 0.04 0.00 0.03 0.00
-6.6: 0.02 0.00 0.01 0.00
-6.4: 0.08 0.00 0.06 0.00
-6.2: 0.09 0.00 0.06 0.00
-6.0: 0.05 0.00 0.04 0.00
-5.8: 0.08 0.00 0.07 0.00
-5.6: 0.10 0.00 0.09 0.00
-5.4: 0.11 0.00 0.08 0.00
-5.2: 0.25 0.00 0.19 0.01
-5.0: 0.13 0.00 0.12 0.00
-4.8: 0.23 0.01 0.20 0.01
-4.6: 0.24 0.03 0.17 0.01
-4.4: 0.34 0.04 0.22 0.02
-4.2: 0.38 0.06 0.22 0.03
-4.0: 0.51 0.09 0.27 0.04
-3.8: 0.69 0.13 0.35 0.07
-3.6: 0.82 0.18 0.34 0.09
-3.4: 0.87 0.20 0.30 0.11
-3.2: 0.86 0.21 0.27 0.11
-3.0: 0.68 0.17 0.20 0.09
-2.8: 0.64 0.17 0.12 0.09
-2.6: 0.64 0.19 0.09 0.09
-2.4: 0.69 0.20 0.08 0.10
-2.2: 0.68 0.20 0.06 0.10
-2.0: 0.74 0.23 0.05 0.11
-1.8: 0.93 0.30 0.06 0.14
-1.6: 1.13 0.35 0.06 0.19
-1.4: 1.37 0.39 0.06 0.27
-1.2: 1.61 0.41 0.06 0.36
-1.0: 1.50 0.34 0.06 0.37
-0.8: 1.30 0.26 0.06 0.35
-0.6: 1.31 0.22 0.06 0.39
-0.4: 1.29 0.19 0.06 0.40
-0.2: 1.21 0.17 0.05 0.37
0.0: 0.89 0.13 0.04 0.27
0.2: 0.70 0.11 0.04 0.21
0.4: 0.67 0.10 0.03 0.21
0.6: 0.59 0.09 0.03 0.19
0.8: 0.55 0.09 0.03 0.18
1.0: 0.64 0.10 0.03 0.24
1.2: 0.74 0.13 0.03 0.28
1.4: 0.77 0.17 0.03 0.28
1.6: 0.90 0.24 0.03 0.31
1.8: 1.09 0.32 0.03 0.37
2.0: 0.90 0.27 0.02 0.31
2.2: 0.80 0.25 0.02 0.27
2.4: 0.73 0.24 0.01 0.25
2.6: 0.76 0.26 0.02 0.26
2.8: 0.73 0.23 0.02 0.27

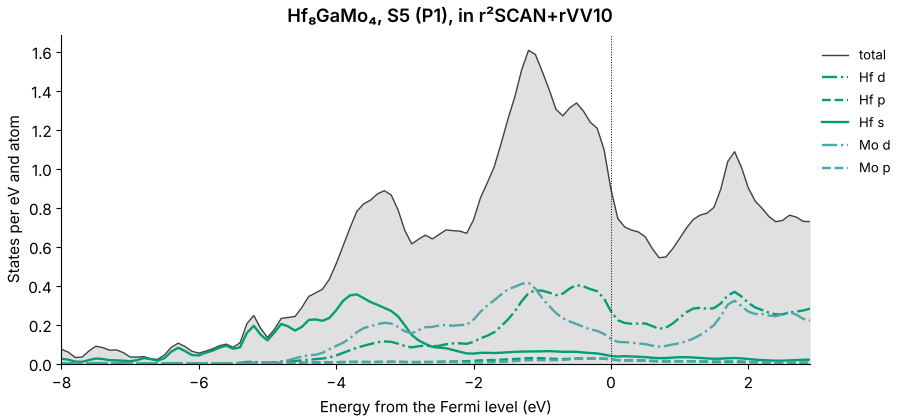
Density of states of S5, smeared by 0.1 eV. It is a metal. No bands along a path were calculated for this cell of 39 atoms.
